# Infrared spectrum and reflectivity: Zn4HI7, polymorph S24

The nominal charges in Zn4HI7 are Zn +2, H -1 and I -1.

## The lines

A vibration absorbs infrared light if it moves charge. Its dipole p is the sum over the atoms of the Born charge times the mass-weighted eigenvector over the root of the mass. The modes are from r²SCAN+rVV10 and the Born charges from r²SCAN, both in our DFT code. A line's strength, averaged over directions, is 974.88 |p|² in km/mol of cells, with p in e/√amu. For the strongest, at 1750 cm⁻¹ (Bu), that is 974.88 × 4.09209 = 3989.3 km/mol, or 1994.6 for each of the cell's 2 formula units.

| cm⁻¹ | µm | Symmetry | Strength (km/mol per formula unit) | Share of all (%) | Share along x, y, z (%) | Kinetic energy and motion |
| --- | --- | --- | --- | --- | --- | --- |
| 23.2 | 430.2 | Bu (⊥ b) | 0.0629 | 0.0 | 23 0 77 | I 96% |
| 30.4 | 328.5 | Au (∥ b) | 0.571 | 0.0 | 0 100 0 | I 92% |
| 35.3 | 283.3 | Bu (⊥ b) | 0.637 | 0.0 | 98 0 2 | I 79%, Zn 21% |
| 39.1 | 256.0 | Au (∥ b) | 0.621 | 0.0 | 0 100 0 | I 91% |
| 45.1 | 221.5 | Bu (⊥ b) | 0.296 | 0.0 | 7 0 93 | I 95% |
| 48.1 | 207.7 | Au (∥ b) | 0.146 | 0.0 | 0 100 0 | I 81%, Zn 19% |
| 49.8 | 200.8 | Bu (⊥ b) | 1.75 | 0.1 | 57 0 43 | I 74%, Zn 26% |
| 54.3 | 184.3 | Bu (⊥ b) | 1.10 | 0.0 | 63 0 37 | I 80%, Zn 20% |
| 55.7 | 179.6 | Au (∥ b) | 0.829 | 0.0 | 0 100 0 | I 75%, Zn 25% |
| 56.9 | 175.8 | Au (∥ b) | 2.38 | 0.1 | 0 100 0 | I 68%, Zn 32% |
| 60.4 | 165.7 | Bu (⊥ b) | 3.27 | 0.1 | 65 0 35 | I 54%, Zn 45% |
| 62.4 | 160.3 | Au (∥ b) | 5.48 | 0.2 | 0 100 0 | I 83%, Zn 17% |
| 64.7 | 154.5 | Bu (⊥ b) | 2.48 | 0.1 | 96 0 4 | I 67%, Zn 32% |
| 71.8 | 139.3 | Au (∥ b) | 0.223 | 0.0 | 0 100 0 | I 80%, Zn 20% |
| 73.8 | 135.5 | Bu (⊥ b) | 1.07 | 0.0 | 0 0 100 | I 79%, Zn 21% |
| 88.3 | 113.3 | Au (∥ b) | 3.40 | 0.1 | 0 100 0 | I 69%, Zn 30% |
| 128.4 | 77.9 | Au (∥ b) | 3.17 | 0.1 | 0 100 0 | I 97% |
| 133.8 | 74.7 | Bu (⊥ b) | 2.35 | 0.1 | 73 0 27 | I 96% |
| 142.5 | 70.2 | Bu (⊥ b) | 9.02 | 0.3 | 59 0 41 | I 63%, Zn 36%; stretches Zn–I |
| 156.0 | 64.1 | Bu (⊥ b) | 175 | 5.3 | 100 0 0 | Zn 64%, I 36%; stretches Zn–I |
| 156.4 | 63.9 | Au (∥ b) | 160 | 4.8 | 0 100 0 | Zn 62%, I 38%; stretches Zn–I |
| 164.1 | 60.9 | Au (∥ b) | 112 | 3.4 | 0 100 0 | Zn 62%, I 38%; stretches Zn–I |
| 168.7 | 59.3 | Bu (⊥ b) | 33.9 | 1.0 | 21 0 79 | Zn 62%, I 38%; stretches Zn–I |
| 170.0 | 58.8 | Au (∥ b) | 27.9 | 0.8 | 0 100 0 | Zn 59%, I 40%; stretches Zn–I |
| 178.3 | 56.1 | Bu (⊥ b) | 52.9 | 1.6 | 59 0 41 | Zn 76%, I 24%; stretches Zn–I |
| 181.6 | 55.1 | Au (∥ b) | 0.0965 | 0.0 | 0 100 0 | Zn 79%, I 21%; stretches Zn–I |
| 183.5 | 54.5 | Bu (⊥ b) | 117 | 3.5 | 1 0 99 | Zn 68%, I 32%; stretches Zn–I |
| 188.4 | 53.1 | Bu (⊥ b) | 68.4 | 2.1 | 73 0 27 | Zn 70%, I 30%; stretches Zn–I |
| 189.6 | 52.7 | Au (∥ b) | 26.0 | 0.8 | 0 100 0 | Zn 74%, I 26%; stretches Zn–I |
| 200.0 | 50.0 | Au (∥ b) | 11.1 | 0.3 | 0 100 0 | Zn 75%, I 25%; stretches Zn–I |
| 467.0 | 21.4 | Bu (⊥ b) | 232 | 7.0 | 67 0 33 | H 99%; turns Zn₂H groups |
| 811.9 | 12.3 | Au (∥ b) | 249 | 7.6 | 0 100 0 | H 97%; stretches Zn–H symmetrically |
| 1749.6 | 5.7 | Bu (⊥ b) | 1995 | 60.5 | 43 0 57 | H 99%; stretches Zn–H out of phase |

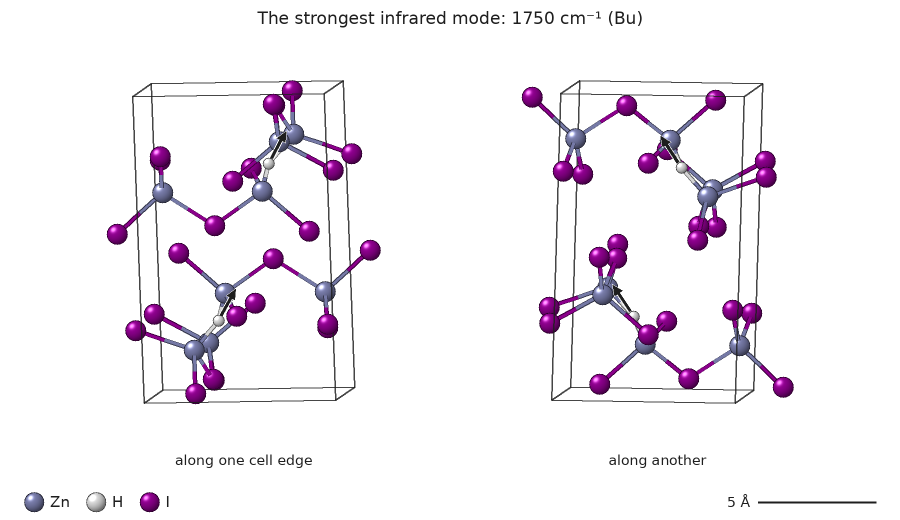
The strongest infrared mode of polymorph S24 of Zn4HI7, at 1750 cm⁻¹ (Bu). Its kinetic energy and motion: H 99%; stretches Zn–H out of phase. The arrows give the atoms' displacements, much enlarged and seen along two edges of the cell. Those under 15% of the largest are left out.

## The spectrum

A line's oscillator tensor is S(αβ) = 4π(e²/4πε₀) p(α) p(β)/V, with e²/4πε₀ = 14.400 eV Å and V = 854.55 Å³, times 521.47² to put it in cm⁻². With ε∞, from the permittivity's run, in the last row:

| cm⁻¹ | S xx | yy | zz | yz | xz | xy |
| --- | --- | --- | --- | --- | --- | --- |
| 23.2 | 2 | 0 | 6 | 0 | -3 | 0 |
| 30.4 | 0 | 67 | 0 | 0 | 0 | 0 |
| 35.3 | 74 | 0 | 1 | 0 | 9 | 0 |
| 39.1 | 0 | 73 | 0 | 0 | 0 | 0 |
| 45.1 | 2 | 0 | 33 | 0 | -9 | 0 |
| 48.1 | 0 | 17 | 0 | 0 | 0 | 0 |
| 49.8 | 118 | 0 | 89 | 0 | 102 | 0 |
| 54.3 | 82 | 0 | 48 | 0 | -63 | 0 |
| 55.7 | 0 | 98 | 0 | 0 | 0 | 0 |
| 56.9 | 0 | 281 | 0 | 0 | 0 | 0 |
| 60.4 | 253 | 0 | 133 | 0 | 184 | 0 |
| 62.4 | 0 | 647 | 0 | 0 | 0 | 0 |
| 64.7 | 282 | 0 | 11 | 0 | -55 | 0 |
| 71.8 | 0 | 26 | 0 | 0 | 0 | 0 |
| 73.8 | 0 | 0 | 126 | 0 | -4 | 0 |
| 88.3 | 0 | 401 | 0 | 0 | 0 | 0 |
| 128.4 | 0 | 374 | 0 | 0 | 0 | 0 |
| 133.8 | 204 | 0 | 74 | 0 | 123 | 0 |
| 142.5 | 630 | 0 | 435 | 0 | 524 | 0 |
| 156.0 | 20672 | 0 | 13 | 0 | -525 | 0 |
| 156.4 | 0 | 18861 | 0 | 0 | 0 | 0 |
| 164.1 | 0 | 13202 | 0 | 0 | 0 | 0 |
| 168.7 | 862 | 0 | 3148 | 0 | 1647 | 0 |
| 170.0 | 0 | 3293 | 0 | 0 | 0 | 0 |
| 178.3 | 3672 | 0 | 2580 | 0 | -3078 | 0 |
| 181.6 | 0 | 11 | 0 | 0 | 0 | 0 |
| 183.5 | 80 | 0 | 13746 | 0 | -1048 | 0 |
| 188.4 | 5893 | 0 | 2184 | 0 | -3587 | 0 |
| 189.6 | 0 | 3067 | 0 | 0 | 0 | 0 |
| 200.0 | 0 | 1314 | 0 | 0 | 0 | 0 |
| 467.0 | 18439 | 0 | 9003 | 0 | -12884 | 0 |
| 811.9 | 0 | 29466 | 0 | 0 | 0 | 0 |
| 1749.6 | 101347 | 0 | 134282 | 0 | 116658 | 0 |
| ε∞ | 3.897 | 4.045 | 3.722 | 0.000 | -0.065 | 0.000 |

Each line is a damped oscillator, which adds S/(ω₀² − ω² − iγω) to ε∞. A harmonic calculation gives no γ, so for drawing and tabulating the curves it is set to 3 cm⁻¹ plus 2% of ω₀, which is a setting and not a result. The peaks' heights rest on that, and their areas don't. With the complex index N = √ε, the reflectivity at normal incidence is |(N − 1)/(N + 1)|² and the absorption coefficient is 4πω Im N, with ω in cm⁻¹. Where a line is strong enough for its longitudinal frequency to lie well above it compared with the damping, the real part of the permittivity along its polarisation is negative over much of the range between the two, so light of that polarisation is strongly reflected there (a reststrahlen band), with a peak reflectivity that depends on the assumed damping. The permittivity has off-diagonal entries, which mix the polarisations, so these curves from its diagonal are approximate.

| cm⁻¹ | ε xx (real, imaginary) | ε yy (real, imaginary) | ε zz (real, imaginary) | Reflectivity along x, y, z (%) | Mean absorption (cm⁻¹) |
| --- | --- | --- | --- | --- | --- |
| 20 | 5.58, 0.03 | 6.21, 0.04 | 4.69, 0.02 | 16.4 18.3 13.6 | 1.57 |
| 40 | 5.55, 0.14 | 6.03, 0.48 | 4.82, 0.06 | 16.3 17.8 14.0 | 23.6 |
| 60 | 5.74, 1.24 | 6.46, 1.59 | 4.59, 0.58 | 17.6 19.8 13.4 | 177 |
| 80 | 5.34, 0.08 | 5.95, 0.18 | 4.46, 0.07 | 15.7 17.5 12.8 | 23.6 |
| 100 | 5.87, 0.09 | 6.21, 0.15 | 4.74, 0.04 | 17.3 18.3 13.7 | 23.7 |
| 120 | 6.73, 0.20 | 7.42, 0.28 | 5.05, 0.07 | 19.7 21.4 14.8 | 53.3 |
| 140 | 9.26, 1.31 | 10.01, 0.96 | 5.69, 0.45 | 25.8 27.1 16.8 | 269 |
| 160 | -4.91, 8.12 | 2.07, 13.24 | 6.98, 0.69 | 55.2 44.3 20.5 | 3480 |
| 180 | 1.64, 3.54 | -0.54, 1.39 | 8.46, 7.63 | 19.1 28.7 32.6 | 2475 |
| 200 | 0.94, 0.54 | 0.85, 1.39 | 0.68, 0.65 | 1.8 8.3 3.7 | 1053 |
| 220 | 2.42, 0.13 | 2.08, 0.15 | 2.39, 0.14 | 4.8 3.4 4.6 | 127 |
| 240 | 2.95, 0.06 | 2.73, 0.07 | 2.92, 0.06 | 7.0 6.0 6.9 | 56.8 |
| 260 | 3.24, 0.04 | 3.07, 0.04 | 3.18, 0.03 | 8.2 7.5 7.9 | 34.5 |
| 280 | 3.42, 0.03 | 3.29, 0.03 | 3.34, 0.02 | 8.9 8.4 8.6 | 24.3 |
| 300 | 3.55, 0.02 | 3.44, 0.02 | 3.45, 0.02 | 9.4 9.0 9.0 | 18.9 |
| 320 | 3.65, 0.02 | 3.55, 0.02 | 3.52, 0.01 | 9.8 9.4 9.3 | 15.9 |
| 340 | 3.74, 0.02 | 3.63, 0.01 | 3.58, 0.01 | 10.1 9.7 9.5 | 14.7 |
| 360 | 3.82, 0.02 | 3.70, 0.01 | 3.64, 0.01 | 10.4 10.0 9.7 | 14.9 |
| 380 | 3.90, 0.02 | 3.75, 0.01 | 3.69, 0.01 | 10.7 10.2 9.9 | 17.2 |
| 400 | 4.00, 0.03 | 3.79, 0.01 | 3.75, 0.02 | 11.1 10.3 10.2 | 23.5 |
| 420 | 4.15, 0.06 | 3.83, 0.01 | 3.82, 0.03 | 11.7 10.5 10.5 | 41.2 |
| 440 | 4.45, 0.16 | 3.86, 0.01 | 3.98, 0.08 | 12.8 10.6 11.0 | 111 |
| 460 | 5.37, 1.42 | 3.89, 0.00 | 4.43, 0.69 | 16.7 10.7 13.0 | 903 |
| 480 | 2.56, 0.59 | 3.91, 0.00 | 3.06, 0.29 | 5.9 10.8 7.5 | 533 |
| 500 | 3.23, 0.11 | 3.93, 0.00 | 3.39, 0.05 | 8.1 10.9 8.8 | 97.2 |
| 520 | 3.45, 0.04 | 3.95, 0.00 | 3.51, 0.02 | 9.0 10.9 9.2 | 41.5 |
| 540 | 3.56, 0.02 | 3.97, 0.00 | 3.56, 0.01 | 9.4 11.0 9.4 | 24.6 |
| 560 | 3.63, 0.02 | 3.99, 0.00 | 3.60, 0.01 | 9.7 11.1 9.6 | 17.3 |
| 580 | 3.67, 0.01 | 4.00, 0.00 | 3.62, 0.01 | 9.9 11.1 9.7 | 13.6 |
| 600 | 3.71, 0.01 | 4.02, 0.01 | 3.64, 0.00 | 10.0 11.2 9.7 | 11.6 |
| 620 | 3.73, 0.01 | 4.04, 0.01 | 3.65, 0.00 | 10.1 11.2 9.8 | 10.6 |
| 640 | 3.75, 0.01 | 4.05, 0.01 | 3.67, 0.00 | 10.2 11.3 9.8 | 10.4 |
| 660 | 3.77, 0.00 | 4.07, 0.01 | 3.68, 0.00 | 10.2 11.4 9.9 | 10.8 |
| 680 | 3.79, 0.00 | 4.10, 0.01 | 3.68, 0.00 | 10.3 11.5 9.9 | 12.1 |
| 700 | 3.80, 0.00 | 4.13, 0.01 | 3.69, 0.00 | 10.4 11.6 9.9 | 14.6 |
| 720 | 3.81, 0.00 | 4.17, 0.02 | 3.70, 0.00 | 10.4 11.7 10.0 | 19.3 |
| 740 | 3.82, 0.00 | 4.23, 0.03 | 3.70, 0.00 | 10.4 11.9 10.0 | 29.0 |
| 760 | 3.83, 0.00 | 4.32, 0.06 | 3.71, 0.00 | 10.5 12.3 10.0 | 51.8 |
| 780 | 3.83, 0.00 | 4.51, 0.16 | 3.71, 0.00 | 10.5 12.9 10.0 | 125 |
| 800 | 3.84, 0.00 | 4.91, 0.75 | 3.72, 0.00 | 10.5 14.6 10.1 | 568 |
| 820 | 3.85, 0.00 | 3.06, 1.10 | 3.72, 0.00 | 10.5 9.0 10.1 | 1066 |
| 840 | 3.85, 0.00 | 3.42, 0.20 | 3.73, 0.00 | 10.6 8.9 10.1 | 191 |
| 860 | 3.86, 0.00 | 3.64, 0.07 | 3.73, 0.00 | 10.6 9.7 10.1 | 71.6 |
| 880 | 3.86, 0.00 | 3.74, 0.04 | 3.73, 0.00 | 10.6 10.1 10.1 | 38.3 |
| 900 | 3.87, 0.00 | 3.80, 0.02 | 3.74, 0.00 | 10.6 10.4 10.1 | 24.7 |
| 920 | 3.87, 0.00 | 3.84, 0.02 | 3.74, 0.00 | 10.6 10.5 10.1 | 17.8 |
| 940 | 3.88, 0.00 | 3.87, 0.01 | 3.74, 0.00 | 10.7 10.6 10.1 | 13.8 |
| 960 | 3.88, 0.00 | 3.89, 0.01 | 3.75, 0.00 | 10.7 10.7 10.2 | 11.4 |
| 980 | 3.89, 0.00 | 3.90, 0.01 | 3.75, 0.00 | 10.7 10.8 10.2 | 9.78 |
| 1000 | 3.89, 0.00 | 3.92, 0.01 | 3.75, 0.00 | 10.7 10.8 10.2 | 8.69 |
| 1020 | 3.89, 0.00 | 3.93, 0.00 | 3.75, 0.00 | 10.7 10.8 10.2 | 7.94 |
| 1040 | 3.90, 0.00 | 3.94, 0.00 | 3.76, 0.00 | 10.7 10.9 10.2 | 7.43 |
| 1060 | 3.90, 0.00 | 3.94, 0.00 | 3.76, 0.00 | 10.7 10.9 10.2 | 7.08 |
| 1080 | 3.90, 0.00 | 3.95, 0.00 | 3.76, 0.00 | 10.7 10.9 10.2 | 6.87 |
| 1100 | 3.91, 0.00 | 3.96, 0.00 | 3.77, 0.00 | 10.8 11.0 10.2 | 6.77 |
| 1120 | 3.91, 0.00 | 3.96, 0.00 | 3.77, 0.00 | 10.8 11.0 10.2 | 6.75 |
| 1140 | 3.91, 0.00 | 3.97, 0.00 | 3.77, 0.00 | 10.8 11.0 10.3 | 6.82 |
| 1160 | 3.91, 0.00 | 3.97, 0.00 | 3.77, 0.00 | 10.8 11.0 10.3 | 6.96 |
| 1180 | 3.92, 0.00 | 3.97, 0.00 | 3.78, 0.00 | 10.8 11.0 10.3 | 7.17 |
| 1200 | 3.92, 0.00 | 3.98, 0.00 | 3.78, 0.00 | 10.8 11.0 10.3 | 7.46 |
| 1220 | 3.92, 0.00 | 3.98, 0.00 | 3.78, 0.00 | 10.8 11.0 10.3 | 7.82 |
| 1240 | 3.93, 0.00 | 3.98, 0.00 | 3.79, 0.00 | 10.8 11.1 10.3 | 8.27 |
| 1260 | 3.93, 0.00 | 3.99, 0.00 | 3.79, 0.00 | 10.9 11.1 10.3 | 8.80 |
| 1280 | 3.93, 0.00 | 3.99, 0.00 | 3.80, 0.00 | 10.9 11.1 10.3 | 9.44 |
| 1300 | 3.94, 0.00 | 3.99, 0.00 | 3.80, 0.00 | 10.9 11.1 10.4 | 10.2 |
| 1320 | 3.94, 0.00 | 3.99, 0.00 | 3.80, 0.00 | 10.9 11.1 10.4 | 11.1 |
| 1340 | 3.95, 0.00 | 4.00, 0.00 | 3.81, 0.00 | 10.9 11.1 10.4 | 12.1 |
| 1360 | 3.95, 0.00 | 4.00, 0.00 | 3.81, 0.00 | 10.9 11.1 10.4 | 13.4 |
| 1380 | 3.96, 0.00 | 4.00, 0.00 | 3.82, 0.01 | 10.9 11.1 10.4 | 14.8 |
| 1400 | 3.96, 0.00 | 4.00, 0.00 | 3.83, 0.01 | 11.0 11.1 10.5 | 16.6 |
| 1420 | 3.97, 0.01 | 4.00, 0.00 | 3.83, 0.01 | 11.0 11.1 10.5 | 18.7 |
| 1440 | 3.97, 0.01 | 4.00, 0.00 | 3.84, 0.01 | 11.0 11.1 10.5 | 21.3 |
| 1460 | 3.98, 0.01 | 4.01, 0.00 | 3.85, 0.01 | 11.0 11.1 10.6 | 24.4 |
| 1480 | 3.99, 0.01 | 4.01, 0.00 | 3.86, 0.01 | 11.1 11.1 10.6 | 28.3 |
| 1500 | 4.00, 0.01 | 4.01, 0.00 | 3.87, 0.01 | 11.1 11.1 10.6 | 33.2 |
| 1520 | 4.01, 0.01 | 4.01, 0.00 | 3.89, 0.01 | 11.1 11.1 10.7 | 39.5 |
| 1540 | 4.02, 0.01 | 4.01, 0.00 | 3.90, 0.02 | 11.2 11.1 10.7 | 47.7 |
| 1560 | 4.03, 0.02 | 4.01, 0.00 | 3.92, 0.02 | 11.2 11.2 10.8 | 58.6 |
| 1580 | 4.05, 0.02 | 4.01, 0.00 | 3.94, 0.03 | 11.3 11.2 10.9 | 73.6 |
| 1600 | 4.08, 0.02 | 4.01, 0.00 | 3.97, 0.03 | 11.4 11.2 11.0 | 94.9 |
| 1620 | 4.10, 0.03 | 4.01, 0.00 | 4.01, 0.04 | 11.5 11.2 11.2 | 127 |
| 1640 | 4.14, 0.04 | 4.02, 0.00 | 4.06, 0.06 | 11.6 11.2 11.3 | 176 |
| 1660 | 4.20, 0.07 | 4.02, 0.00 | 4.13, 0.09 | 11.8 11.2 11.6 | 261 |
| 1680 | 4.27, 0.11 | 4.02, 0.00 | 4.24, 0.14 | 12.1 11.2 12.0 | 421 |
| 1700 | 4.40, 0.20 | 4.02, 0.00 | 4.40, 0.26 | 12.6 11.2 12.6 | 774 |
| 1720 | 4.58, 0.45 | 4.02, 0.00 | 4.64, 0.59 | 13.3 11.2 13.6 | 1743 |
| 1740 | 4.50, 1.22 | 4.02, 0.00 | 4.53, 1.62 | 13.9 11.2 14.7 | 4811 |
| 1760 | 3.24, 1.17 | 4.02, 0.00 | 2.87, 1.55 | 9.7 11.2 9.8 | 5607 |
| 1780 | 3.20, 0.43 | 4.02, 0.00 | 2.82, 0.56 | 8.2 11.2 6.9 | 2131 |
| 1800 | 3.39, 0.19 | 4.02, 0.00 | 3.06, 0.25 | 8.8 11.2 7.5 | 926 |
| 1820 | 3.51, 0.10 | 4.02, 0.00 | 3.22, 0.14 | 9.2 11.2 8.1 | 501 |
| 1840 | 3.58, 0.06 | 4.02, 0.00 | 3.32, 0.09 | 9.5 11.2 8.5 | 312 |
| 1860 | 3.64, 0.04 | 4.02, 0.00 | 3.39, 0.06 | 9.7 11.2 8.8 | 212 |
| 1880 | 3.67, 0.03 | 4.02, 0.00 | 3.44, 0.04 | 9.9 11.2 8.9 | 154 |
| 1900 | 3.70, 0.02 | 4.02, 0.00 | 3.47, 0.03 | 10.0 11.2 9.1 | 117 |
| 1920 | 3.72, 0.02 | 4.02, 0.00 | 3.50, 0.02 | 10.1 11.2 9.2 | 92.5 |
| 1940 | 3.74, 0.02 | 4.02, 0.00 | 3.52, 0.02 | 10.1 11.2 9.3 | 74.9 |
| 1960 | 3.75, 0.01 | 4.03, 0.00 | 3.54, 0.02 | 10.2 11.2 9.4 | 62.0 |
| 1980 | 3.77, 0.01 | 4.03, 0.00 | 3.56, 0.01 | 10.2 11.2 9.4 | 52.2 |
| 2000 | 3.78, 0.01 | 4.03, 0.00 | 3.57, 0.01 | 10.3 11.2 9.5 | 44.7 |
| 2020 | 3.79, 0.01 | 4.03, 0.00 | 3.58, 0.01 | 10.3 11.2 9.5 | 38.7 |
| 2040 | 3.79, 0.01 | 4.03, 0.00 | 3.59, 0.01 | 10.3 11.2 9.6 | 33.9 |

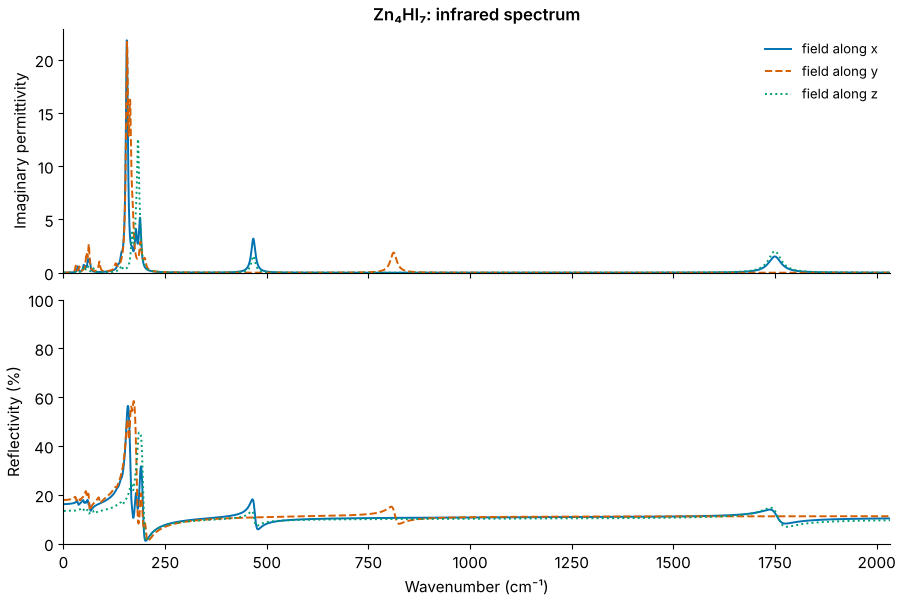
The imaginary permittivity (top) and the reflectivity at normal incidence (bottom) of polymorph S24 of Zn4HI7, for light polarised along each Cartesian axis. Each line has an assumed width of 3 cm⁻¹ plus 2% of its frequency.

Without damping, the widest bands of negative permittivity are 156–166 cm⁻¹ along x; 170–182 cm⁻¹ along y; 1750–1760 cm⁻¹ along z.

## Error bars

The whole strength is 3299 ± 320 km/mol per formula unit. Worked out again, it changes by 319.3 with the Born charges raised by the program's estimate of their error. With the field's response in HSE06 instead it is 3494 km/mol per formula unit, which the error bar leaves out.

The error bars are numerical, and rounded up. They leave out the functional's own error, which is usually the larger, and all effects of temperature.

## Limits

Widths are assumed. Overtones, combinations, free carriers and the shifts that a powder's grains cause are left out.
